# The orderings of K2Rb2AgHgAs6S18 on framework F1

The nominal charges in K2Rb2AgHgAs6S18 are K +1, Rb +1, Ag +1, Hg +1, As +5 and S -2. This lists ways in which its elements can be arranged on one framework, each relaxed, atoms and cell together. These energies come from a learned interatomic potential, not from DFT, and are for static structures at zero pressure.

Framework F1 was taken from state S1. In its cell of 60 atoms, K, Rb, Ag and Hg share sites, which gives 207900 arrangements. With the shared sites taken as alike it has space group P1, and 1 symmetry operations map the cell on itself. 2492 distinct ones were relaxed. A lattice cluster expansion proposed most of them, by importance sampling, but every energy is the potential's own. In 1788 the atoms left the framework as they relaxed. Most random orderings don't keep this framework.

The mean cell, in Å and degrees: a 7.059, b 14.891, c 15.399, α 92.6, β 93.4, γ 101.6
Its other atoms, in fractional coordinates:
As 0.296 0.002 0.120
As 0.203 0.005 0.550
As 0.706 0.910 0.530
As 0.752 0.049 0.944
As 0.940 0.309 0.048
As 0.874 0.391 0.496
As 0.367 0.261 0.484
As 0.371 0.345 0.876
As 0.593 0.603 0.988
As 0.521 0.648 0.586
As 0.133 0.665 0.393
As 0.096 0.749 0.989
S 0.645 0.006 0.807
S 0.346 0.057 0.253
S 0.566 0.158 0.944
S 0.408 0.833 0.002
S 0.690 0.958 0.399
S 0.188 0.945 0.677
S 0.354 0.758 0.627
S 0.395 0.828 0.514
S 0.464 0.885 0.130
S 0.512 0.090 0.575
S 0.645 0.217 0.069
S 0.526 0.146 0.454
S 0.301 0.284 0.743
S 0.995 0.361 0.182
S 0.202 0.460 0.867
S 0.045 0.141 0.923
S 0.352 0.300 0.346
S 0.767 0.390 0.628
S 0.041 0.120 0.587
S 0.052 0.186 0.471
S 0.118 0.193 0.051
S 0.183 0.470 0.533
S 0.284 0.518 0.992
S 0.350 0.602 0.322
S 0.084 0.747 0.848
S 0.632 0.622 0.127
S 0.930 0.867 0.003
S 0.676 0.424 0.856
S 0.111 0.764 0.292
S 0.510 0.582 0.712
S 0.754 0.520 0.467
S 0.850 0.559 0.347
S 0.750 0.481 0.982
S 0.824 0.735 0.621
S 0.991 0.917 0.132
S 0.871 0.794 0.503
The shared sites:
1 0.876 0.971 0.711
2 0.233 0.969 0.876
3 0.337 0.910 0.336
4 0.888 0.126 0.258
5 0.409 0.415 0.649
6 0.789 0.225 0.750
7 0.334 0.457 0.382
8 0.501 0.398 0.164
9 0.024 0.578 0.705
10 0.611 0.777 0.823
11 0.674 0.771 0.286
12 0.074 0.589 0.155

Each line gives the elements on the shared sites in that order, the space group before relaxing if it isn't P1, the number of arrangements that symmetry makes the same as this one, the relaxed volume in Å³/atom, and the energy in meV per atom above the lowest state of K2Rb2AgHgAs6S18 that the search found. These are the 100 lowest of the 2492, in no order.

Ag K Ag Rb Hg K Hg Rb K K Rb Rb, ×1, 26.40, +1.9
Ag K K Rb Hg K Hg Rb K Ag Rb Rb, ×1, 26.34, +4.3
Ag Rb Ag Rb Hg Rb Hg Rb K K K K, ×1, 26.34, +2.3
Ag Rb K Rb Hg Rb Hg Rb K Ag K K, ×1, 26.29, +2.7, left the framework
Ag K Ag K Hg Rb Hg Rb Rb K K Rb, ×1, 26.40, +2.7
Ag Rb K Rb Hg K Hg Rb Rb Ag K K, ×1, 26.25, +3.4, left the framework
Ag K Ag K Hg K Hg Rb K Rb Rb Rb, ×1, 26.51, +3.9
Ag K K K Hg Rb Hg Rb Rb Ag K Rb, ×1, 26.34, +3.9
Ag Rb Ag Rb Hg K Hg Rb Rb K K K, ×1, 26.34, +3.2
Ag K Ag Rb Hg K Hg Rb K Rb K Rb, ×1, 26.36, +1.1
Ag K Hg Rb Ag Rb Hg K Rb K K Rb, ×1, 26.39, +2.8
Ag K Rb Rb Hg Rb Hg Rb K Ag K K, ×1, 26.33, +3.0
Ag Rb Hg Rb Ag Rb Hg Rb K K K K, ×1, 26.41, +4.2
Ag Rb K Rb Hg Rb Hg K K Ag Rb K, ×1, 26.33, +4.0, left the framework
Ag Rb Ag Rb Hg K Hg K Rb Rb K K, ×1, 26.34, +3.6
Ag K Ag K Hg Rb Hg K Rb Rb K Rb, ×1, 26.43, +3.3
Ag Rb Ag Rb Hg Rb Hg K K K Rb K, ×1, 26.40, +3.9
Ag K Rb K Hg Rb Hg Rb K Ag Rb K, ×1, 26.36, +4.2
Ag K Hg K Ag Rb Hg Rb Rb K K Rb, ×1, 26.45, +3.7
Ag K Ag K Hg Rb Hg K Rb K Rb Rb, ×1, 26.49, +4.1
Ag Rb Ag Rb Hg Rb Hg K K Rb K K, ×1, 26.37, +3.1
Ag K Ag Rb Hg Rb Hg K Rb K K Rb, ×1, 26.33, +1.3
Ag K Hg Rb Ag K Hg Rb K Rb K Rb, ×1, 26.40, +3.4
Ag K Ag Rb Hg K Hg K K Rb Rb Rb, ×1, 26.44, +2.6
Ag K K Rb Hg Rb Hg K Rb Ag K Rb, ×1, 26.38, +4.0
Ag K Rb Rb Hg K Hg Rb Rb Ag K K, ×1, 26.29, +3.6
Ag K Ag K Hg Rb Hg K Rb Rb Rb K, ×1, 26.47, +3.4
Ag Rb Ag Rb Hg Rb Hg K K K K Rb, ×1, 26.35, +3.4
Ag K Hg K Ag Rb Hg Rb Rb Rb K K, ×1, 26.45, +2.9
Ag Rb Rb Rb Hg K Hg Rb K Ag K K, ×1, 26.33, +4.2, left the framework
Ag K Rb Rb Hg Rb Hg K Rb K K Ag, ×1, 26.18, +3.7, left the framework
Ag Rb K K Hg Rb Hg Rb Rb K K Ag, ×1, 26.09, +4.1
Ag K Ag Rb Hg Rb Hg K Rb Rb K K, ×1, 26.34, +0.8
Ag K Hg Rb Ag Rb Hg Rb Rb K K K, ×1, 26.35, +1.2
Ag K K Rb Hg Rb Hg K Rb Ag Rb K, ×1, 26.30, +3.3
Ag K Ag Rb Hg Rb Hg K Rb K Rb K, ×1, 26.37, +1.5
Ag K Hg Rb Hg Rb Ag Rb Rb K K K, ×1, 26.41, +4.0
Ag K Hg Rb Ag K Hg Rb K Rb Rb K, ×1, 26.40, +3.6
Ag Rb K Rb Hg K Hg Rb K K Rb Ag, ×1, 26.16, +4.1
Ag K Hg K Ag Rb Hg Rb Rb K Rb K, ×1, 26.48, +4.0
Ag Rb K Rb Hg Rb Hg K Rb K K Ag, ×1, 26.08, +3.7, left the framework
Ag K Ag K Hg Rb Hg Rb Rb Rb K K, ×1, 26.39, +2.2
Ag K Hg Rb Ag Rb Hg K Rb Rb K K, ×1, 26.39, +2.1
Ag K Ag Rb Hg Rb Hg Rb Rb K K K, ×1, 26.32, 0.0
Ag K Ag Rb Hg K Hg Rb K Rb Rb K, ×1, 26.38, +1.3
Ag K K Rb Hg Rb Hg Rb Rb Ag K K, ×1, 26.27, +2.1
Ag K Hg Rb Ag Rb Hg K Rb K Rb K, ×1, 26.41, +3.2
Ag K Ag K Hg Rb Hg Rb Rb K Rb K, ×1, 26.42, +2.9
Ag K Hg Rb Ag K Hg Rb Rb K K Rb, ×1, 26.37, +2.9
Ag K Ag Rb Hg Rb Hg K K Rb K Rb, ×1, 26.39, +1.4
Ag K Ag Rb Hg K Hg K Rb K Rb Rb, ×1, 26.40, +2.7
Ag K Hg K Ag Rb Hg Rb K Rb K Rb, ×1, 26.54, +4.2
Ag Rb K Rb Hg Rb Hg K Rb Ag K K, ×1, 26.29, +3.5, left the framework
Ag Rb Ag Rb Hg Rb Hg K Rb K K K, ×1, 26.31, +3.1
Ag K Ag K Hg Rb Hg K K Rb Rb Rb, ×1, 26.55, +4.1
Ag K Rb K Hg Rb Hg Rb Rb Ag K K, ×1, 26.32, +3.7
Ag K Ag K Hg K Hg K Rb Rb Rb Rb, ×1, 26.50, +4.3
Ag K K Rb Hg Rb Hg Rb Rb K K Ag, ×1, 26.13, +2.5
Ag K Ag Rb Hg Rb Hg K K K Rb Rb, ×1, 26.42, +2.0
Ag K Hg Rb Ag Rb Hg Rb K K K Rb, ×1, 26.40, +2.4
Ag K Ag Rb Hg K Hg K Rb Rb K Rb, ×1, 26.37, +1.8
Ag K Hg Rb Ag Rb Hg K K Rb K Rb, ×1, 26.44, +3.5
Ag K Ag Rb Hg K Hg Rb Rb K K Rb, ×1, 26.34, +1.2
Ag Rb K K Hg Rb Hg Rb Rb Ag K K, ×1, 26.27, +3.4, left the framework
Ag K Rb Rb Hg Rb Hg K Rb Ag K K, ×1, 26.32, +3.9
Ag K Ag K Hg Rb Hg Rb K Rb K Rb, ×1, 26.45, +2.7
Ag Rb Ag Rb Hg K Hg Rb K Rb K K, ×1, 26.36, +3.0
Ag K Ag K Hg K Hg Rb Rb K Rb Rb, ×1, 26.46, +4.0
Ag Rb K Rb Hg K Hg Rb K Ag Rb K, ×1, 26.30, +3.9, left the framework
Ag K Ag K Hg Rb Hg Rb K K Rb Rb, ×1, 26.48, +3.4
Ag Rb Ag Rb Hg K Hg Rb K K Rb K, ×1, 26.40, +4.0
Ag K Ag K Hg K Hg Rb Rb Rb K Rb, ×1, 26.45, +3.1
Ag K K Rb Hg Rb Hg Rb K Ag K Rb, ×1, 26.34, +3.2
Ag K Hg Rb Ag K Hg K Rb Rb K Rb, ×1, 26.41, +3.5
Ag K Ag Rb Hg Rb Hg Rb K K K Rb, ×1, 26.35, +0.4
Ag K Ag K Hg Rb Hg Rb K Rb Rb K, ×1, 26.46, +2.9
Ag Rb K Rb Hg Rb Hg K K K Rb Ag, ×1, 26.16, +3.9, left the framework
Ag K K Rb Hg K Hg Rb Rb Ag Rb K, ×1, 26.26, +3.1
Ag K Ag Rb Hg Rb Hg Rb K Rb K K, ×1, 26.33, 0.0
Ag K Hg Rb Ag Rb Hg K K Rb Rb K, ×1, 26.44, +3.8
Ag K Ag Rb Hg K Hg Rb Rb K Rb K, ×1, 26.35, +1.4
Ag K Hg Rb Ag K Hg K Rb Rb Rb K, ×1, 26.40, +3.6
Ag K Ag Rb Hg Rb Hg Rb K K Rb K, ×1, 26.37, +0.7
Ag K K Rb Hg Rb Hg Rb K Ag Rb K, ×1, 26.29, +2.6
Ag K Ag Rb Hg K Hg Rb Rb Rb K K, ×1, 26.33, +0.5
Ag Rb Ag Rb Hg K Hg Rb K K K Rb, ×1, 26.38, +3.6
Ag Rb K Rb Hg K Hg K Rb K Rb Ag, ×1, 26.11, +3.9, left the framework
Ag K Ag K Hg K Hg Rb Rb Rb Rb K, ×1, 26.44, +3.2
Ag K Rb K Hg K Hg Rb Rb K Rb Ag, ×1, 26.20, +4.1, left the framework
Ag Rb K Rb Hg Rb Hg Rb K K K Ag, ×1, 26.14, +3.5
Ag Rb Ag Rb Hg K Hg K K Rb K Rb, ×1, 26.41, +4.2
Ag K Hg Rb Ag Rb Hg Rb K Rb K K, ×1, 26.38, +1.8
Ag K Hg Rb Ag K Hg Rb Rb K Rb K, ×1, 26.39, +3.2
Ag K Ag Rb Hg Rb Hg K K Rb Rb K, ×1, 26.41, +1.6
Ag K Hg Rb Hg Rb Ag Rb K Rb K K, ×1, 26.46, +3.9
Ag K Hg Rb Ag Rb Hg Rb K K Rb K, ×1, 26.41, +2.9
Ag K Ag Rb Hg K Hg K Rb Rb Rb K, ×1, 26.38, +1.8
Ag K Hg Rb Ag K Hg Rb Rb Rb K K, ×1, 26.35, +1.9
Rb Rb Hg Rb Ag K Hg Rb K Ag K K, ×1, 26.80, +3.5, left the framework
Ag Rb K Rb Hg K Hg Rb Rb K K Ag, ×1, 26.09, +3.8

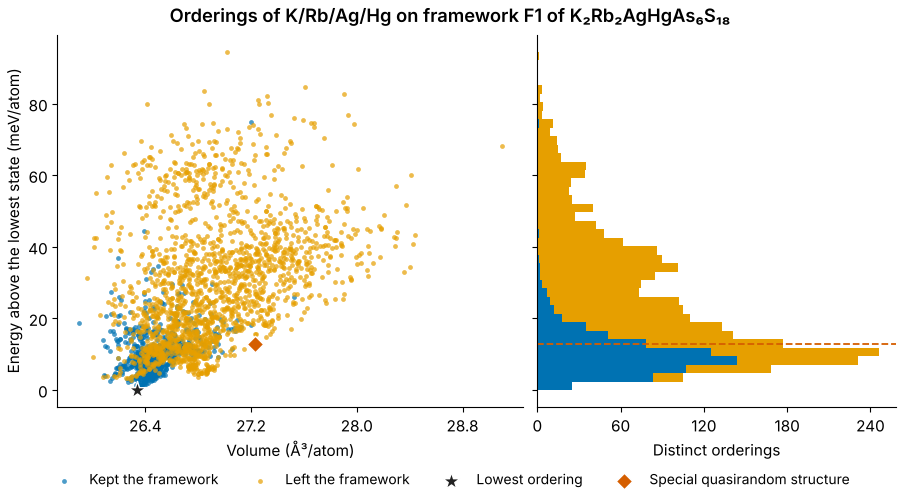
A sample of 2,492 orderings of K/Rb/Ag/Hg in the 60-atom cell of framework F1, weighted towards low energies, lies from 0.0 to +94.6 meV/atom once relaxed. The special quasirandom structure lies at +12.7. In 1,788 the atoms left the framework.
